# Isotope shifts of the vibrations: TlAgAs3AuO9, polymorph S32

The nominal charges in TlAgAs3AuO9 are Tl +1, Ag +1, As +5, Au +1 and O -2.

The modes are from r²SCAN+rVV10, in our DFT code.

Changing an isotope changes the masses and leaves the force constants alone, so the shifts show which atoms each line belongs to. The dynamical matrix was built again from the force constants that were calculated for the vibrations at Γ, with each of the elements below in turn given another mass, and modes were paired by the overlap of their eigenvectors. A star marks a pair whose squared overlap is under 0.7, where the new mass mixes neighbouring modes and the shift means little. The masses are physical constants.

| Element | Usual mass (amu) | Substituted mass (amu) |
| --- | --- | --- |
| O | 15.999 | 17.999 |
| Ag | 107.868 | 108.905 |

| cm⁻¹ | Symmetry | O's share (%), and shift with ¹⁸O (cm⁻¹) | Ag's share (%), and shift with ¹⁰⁹Ag (cm⁻¹) |
| --- | --- | --- | --- |
| 43.5 | Ag | 0, -0.01 | 13, -0.03 |
| 47.7 | Bg | 1, -0.02 | 41, -0.10 |
| 50.6 | Bu | 10, -0.30 | 5, -0.01 |
| 54.7 | Bg | 0, -0.01 | 37, -0.10 |
| 57.5 | Au | 1, -0.04 | 24, -0.07 |
| 62.7 | Ag | 0, -0.01 | 13, -0.04 |
| 71.9 | Au | 7, -0.33 | 62, -0.21 |
| 73.0 | Bu | 4, -0.17 | 7, -0.03 |
| 78.2 | Bu | 10, -0.48 | 33, -0.12 |
| 79.8 | Ag | 1, -0.04 | 11, -0.04 |
| 82.3 | Bg | 11, -0.56 | 7, -0.03 |
| 92.9 | Au | 13, -0.73 | 1, 0.00 |
| 97.8 | Bg | 3, -0.17 | 15, -0.07 |
| 100.5 | Ag | 12, -0.77 | 57, -0.28 |
| 107.3 | Ag | 2, -0.12 | 67, -0.34 |
| 109.5 | Bu | 7, -0.50 | 54, -0.28 |
| 119.6 | Bu | 9, -0.68 | 27, -0.16 |
| 148.9 | Au | 15, -1.42 | 0, 0.00 |
| 160.3 | Au | 35, -3.40 | 0, 0.00 |
| 161.7 | Bg | 12, -1.17 | 0, 0.00 |
| 181.2 | Bu | 33, -3.75 | 1, -0.01 |
| 200.7 | Bg | 5, -0.60 | 0, 0.00 |
| 215.7 | Bu | 29, -3.77 | 38, -0.39 |
| 218.6 | Bg | 42, -5.96 | 0, 0.00 |
| 234.8 | Bu | 48, -6.85 | 0, 0.00 |
| 235.6 | Ag | 47, -7.62 | 16, -0.18 |
| 237.8 | Au | 48, -6.97 | 0, 0.00 |
| 239.2 | Bg | 55, -8.01 | 0, 0.00 |
| 242.5 | Ag | 62, -9.20 | 0, 0.00 |
| 267.9 | Ag | 52, -6.78 | 16, -0.20 |
| 272.7 | Bg | 73, -11.03 | 0, 0.00 |
| 279.7 | Ag | 96, -15.27 | 0, 0.00 |
| 283.2 | Au | 84, -13.56 | 0, 0.00 |
| 285.1 | Bu | 92, -14.99 | 0, 0.00 |
| 293.9 | Bu | 96, -16.20 | 0, 0.00 |
| 303.4 | Ag | 95, -16.43 | 1, -0.02 |
| 314.9 | Bg | 85, -15.40 | 0, 0.00 |
| 330.4 | Bu | 77, -14.49 | 4, -0.07 |
| 335.8 | Bu | 42, -8.61 | 0, -0.01 |
| 342.0 | Ag | 81, -17.42 | 0, 0.00 |
| 353.6 | Ag | 71, -13.67 | 0, 0.00 |
| 361.1 | Au | 74, -15.19 | 0, 0.00 |
| 367.9 | Bg | 57, -12.09 | 0, 0.00 |
| 389.4 | Au | 68, -14.84 | 0, 0.00 |
| 389.9 | Ag | 62, -14.04 | 2, -0.03 |
| 391.1 | Bu | 73, -16.27 | 1, -0.01 |
| 399.2 | Bu | 68, -15.44 | 2, -0.03 |
| 399.3 | Ag | 9, -1.74 | 0, -0.01 |
| 400.5 | Bg | 17, -3.42 | 0, 0.00 |
| 452.5 | Bu | 86, -22.07 | 1, -0.02 |
| 475.9 | Au | 99, -27.03 | 0, 0.00 |
| 488.8 | Bg | 97, -27.22 | 0, 0.00 |
| 494.1 | Ag | 74, -22.42 | 1, -0.03 |
| 511.1 | Ag | 89, -24.64 | 0, -0.01 |
| 511.8 | Bg | 98, -28.62 | 0, 0.00 |
| 518.4 | Au | 89, -26.15 | 0, 0.00 |
| 538.3 | Bu | 89, -27.26 | 0, -0.01 |
| 551.4 | Au | 87, -27.39 | 0, 0.00 |
| 558.4 | Bg | 90, -28.62 | 0, 0.00 |
| 570.4 | Ag | 87, -28.58 | 0, -0.01 |
| 572.0 | Bu | 93, -30.65 | 2, -0.04 |
| 576.7 | Au | 95, -31.63 | 0, 0.00 |
| 579.2 | Bg | 83, -27.28 | 0, 0.00 |
| 593.1 | Ag | 83, -27.35 | 0, -0.01 |
| 593.2 | Au | 88, -29.88 | 0, 0.00 |
| 597.9 | Bu | 81, -27.13 | 0, 0.00 |
| 624.6 | Bg | 97, -34.33 | 0, 0.00 |
| 625.7 | Au | 92, -32.30 | 0, 0.00 |
| 626.1 | Bu | 85, -31.71 | 0, 0.00 |
| 630.7 | Ag | 91, -32.58 | 1, -0.02 |
| 640.8 | Bu | 85, -29.33 | 0, 0.00 |
| 647.2 | Bg | 93, -34.10 | 0, 0.00 |
| 657.1 | Bu | 68, -25.47 | 0, 0.00 |
| 687.8 | Ag | 90, -35.21 | 0, 0.00 |
| 690.8 | Au | 89, -35.09 | 0, 0.00 |
| 705.9 | Bg | 87, -34.72 | 0, 0.00 |
| 707.0 | Au | 100, -40.28 | 0, 0.00 |
| 713.6 | Bu | 85, -34.26 | 0, 0.00 |
| 723.2 | Ag | 99, -40.85 | 0, 0.00 |
| 736.6 | Bg | 99, -41.65 | 0, 0.00 |
| 737.7 | Ag | 99, -41.54 | 0, 0.00 |
| 739.8 | Au | 100, -42.15 | 0, 0.00 |
| 744.2 | Ag | 99, -41.88 | 0, 0.00 |
| 746.5 | Bu | 97, -41.54 | 0, 0.00 |
| 747.4 | Bg | 98, -41.63 | 0, 0.00 |
| 750.1 | Bu | 100, -42.66 | 0, 0.00 |
| 755.2 | Ag | 99, -42.52 | 0, 0.00 |

For a small change of mass, or a mode that the element dominates, and unless the mode mixes with a near one of its own symmetry, a shift is close to ω[√(1 − s(1 − m/m′)) − 1], where m and m′ are the two masses and s is the element's share of the kinetic energy. That is exact for a diatomic molecule, and for any mode to first order in the change of mass. For the mode at 750 cm⁻¹ (Bu) with ¹⁸O that is 750.1 × [√(1 − 0.995 × 0.1111) − 1] = -42.70 cm⁻¹, against -42.66 from the whole matrix. The shifts are harmonic, and leave out the change of volume and the disorder of a mixture of isotopes.

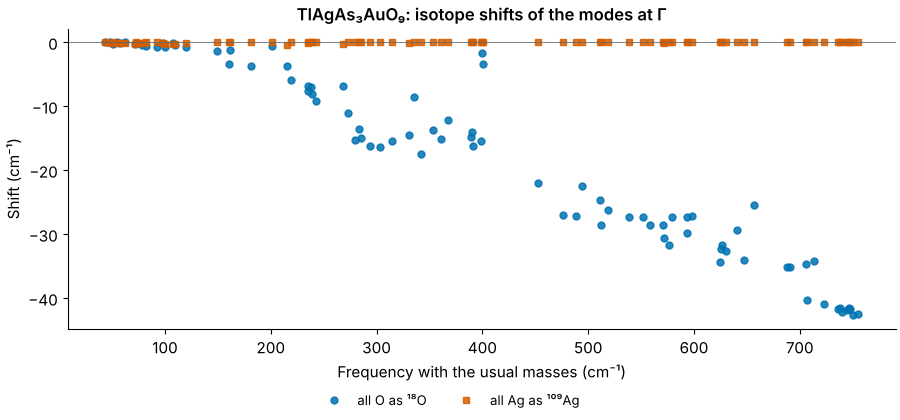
How far each real mode at Γ of polymorph S32 of TlAgAs3AuO9 moves when all atoms of one element are given another isotope's mass.
